# The electronic structure of Ba12Zr2Ti2Si3Ge3Pb2O36, state by state (part 1 of 2)

The nominal charges in Ba12Zr2Ti2Si3Ge3Pb2O36 are Ba +2, Zr +4, Ti +4, Si +4, Ge +4, Pb +4 and O -2. A search with a learned interatomic potential found its low states, of which a few were chosen to stand for the rest. The states were relaxed in DFT (VASP 6.6.1, r²SCAN+rVV10, PAW, a cutoff of 600 eV, no spin-orbit coupling and no U), keeping their symmetry. They were picked by the potential's energies, as the lowest states of the close polymorphs and of some unlike ones, with samples of the orderings, so some low states are left out. The relaxations used a coarser k-mesh than the final energies and bands. A structure is given by its space group, its conventional cell in Å and degrees, and one atom of each site, with its Wyckoff position and fractional coordinates. Wave vectors and meshes refer to the primitive cell that was calculated, which isn't always the one printed. An atom's neighbours are those within 1.2 times the distance of its nearest, with each distance scaled by the two atoms' covalent radii, and any within the sum of those radii.

F1-1, one ordering of polymorph F1, has 60 atoms in the cell that was calculated.
Its relaxation, from the learned potential's structure, with the volume in Å³/atom, the pressure in GPa, the largest force in eV/Å and the energy in meV/atom above the last step's:
14.252 +1.72 0.445 +1.65
14.365 -0.02 0.068 +0.04
14.377 +0.40 0.030 -0.01
14.417 -0.15 0.079 +0.03
14.393 -0.08 0.012 0.00
Relaxed:
P1; a 10.023, b 10.153, c 10.263, α 60.7, β 80.9, γ 71.4
Ba 0.873 0.408 0.982
Ba 0.616 0.151 0.998
Ba 0.377 0.559 0.679
Ba 0.112 0.318 0.669
Ba 0.863 0.696 0.337
Ba 0.638 0.467 0.339
Ba 0.387 0.852 0.995
Ba 0.130 0.610 0.984
Ba 0.887 0.013 0.670
Ba 0.635 0.754 0.680
Ba 0.367 0.199 0.337
Ba 0.136 0.971 0.328
Zr 0.001 0.997 0.003
Zr 0.502 0.168 0.664
Ti 0.003 0.334 0.330
Ti 0.497 0.838 0.333
Si 0.501 0.473 0.056
Si 0.766 0.347 0.690
Si 0.006 0.697 0.609
Ge 0.264 0.217 0.983
Ge 0.737 0.801 0.985
Ge 0.239 0.953 0.679
Pb 0.252 0.584 0.333
Pb 0.752 0.085 0.332
O 0.160 0.408 0.887
O 0.386 0.210 0.834
O 0.421 0.421 0.972
O 0.148 0.105 0.998
O 0.116 0.282 0.201
O 0.372 0.084 0.141
O 0.607 0.658 0.460
O 0.860 0.393 0.537
O 0.921 0.568 0.690
O 0.655 0.266 0.670
O 0.675 0.453 0.767
O 0.881 0.204 0.824
O 0.111 0.781 0.163
O 0.378 0.533 0.160
O 0.370 0.745 0.295
O 0.128 0.427 0.371
O 0.127 0.637 0.504
O 0.394 0.388 0.503
O 0.616 0.957 0.837
O 0.843 0.707 0.888
O 0.852 0.896 0.004
O 0.588 0.601 0.975
O 0.629 0.775 0.143
O 0.888 0.515 0.207
O 0.128 0.089 0.524
O 0.383 0.894 0.460
O 0.351 0.069 0.663
O 0.089 0.752 0.689
O 0.118 0.957 0.831
O 0.346 0.763 0.776
O 0.615 0.309 0.172
O 0.885 0.071 0.153
O 0.873 0.207 0.369
O 0.630 0.963 0.298
O 0.618 0.101 0.510
O 0.890 0.861 0.494
Ba has 9 to 11 O at 2.61–3.21 Å (uncounted ones from 3.16); Zr has 6 O at 2.06–2.13 Å; Ti has 4 O at 1.76–2.00 Å; Si has 4 O at 1.60–1.67 Å; Ge has 4 O at 1.73–1.83 Å; Pb has 6 O at 2.13–2.21 Å.
By those neighbours, the Ba polyhedra share corners, edges and faces with one another and form a three-dimensional network; no two Zr share an anion; no two Ti share an anion; no two Si share an anion; no two Ge share an anion; no two Pb share an anion. All the bonds between cations and anions together form a three-dimensional network.

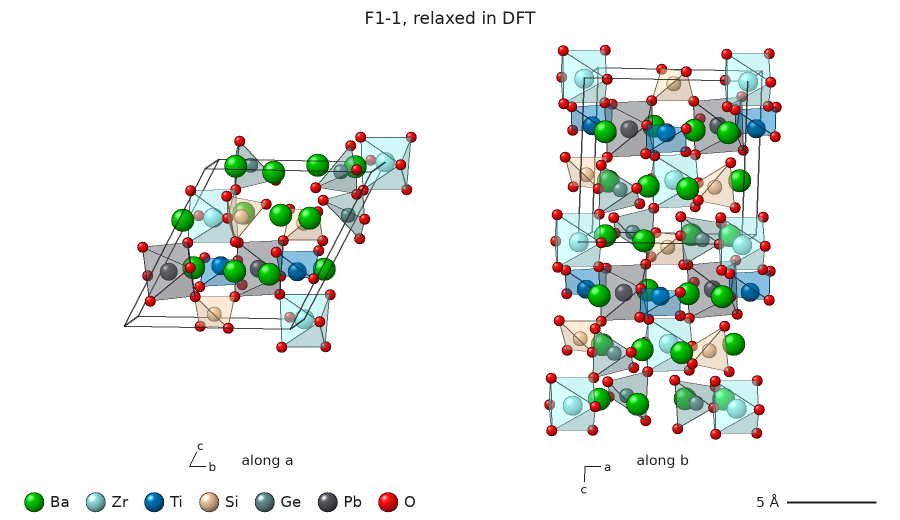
F1-1, relaxed in DFT, seen along a (left) and along b (right), with its conventional cell outlined. Polyhedra are drawn round Zr, Ti, Si, Ge and Pb, and the bonds of Ba are left out.

Volume 14.39 Å³/atom. Energy 0.0 meV/atom above DFT's lowest, where the learned potential had 0.0 above its own lowest of these.
On the final k-mesh, 3×3×3, the largest force is 0.012 eV/Å.
The gap is 2.69 eV, and the smallest direct one 2.70 eV.
The valence top lies at k = (-0.333, -0.333, 0.333) in the calculated cell's axes, and is 97% O p. Its inverse masses along x, y and z are 0.17, 0.44 and 0.15 per electron mass.
The conduction bottom lies at k = (0.000, 0.000, 0.000) in the calculated cell's axes, and is 40% Pb s, 38% O p, 8% O s and 5% Ti d. Its inverse masses along x, y and z are 0.40, 0.58 and 0.32 per electron mass.
The relaxation and the bands in r²SCAN+rVV10 took 12265 s on 16 CPU cores (AMD EPYC).
In our DFT code, on that code's own k-mesh, r²SCAN without rVV10 gives a gap of 2.70 eV and the hybrid with 24.6% exact exchange 4.77 eV. That share is 1/ε∞, with ε∞ = 4.07 from r²SCAN's linear response for this state. Adding the shift gives 4.76 eV.
The bands nearest the valence top, in eV from it:
Γ: -0.45 -0.43 -0.35 -0.23 -0.19 -0.13 -0.10 -0.01 2.69 2.92 4.46 4.48 4.49 4.63 4.69 4.79
X: -0.37 -0.30 -0.27 -0.26 -0.23 -0.20 -0.17 -0.15 2.78 2.81 4.53 4.55 4.58 4.63 4.66 4.67
Y: -0.39 -0.37 -0.33 -0.28 -0.22 -0.16 -0.12 0.00 2.73 2.92 4.46 4.47 4.50 4.60 4.66 4.86
Z: -0.38 -0.36 -0.28 -0.26 -0.23 -0.19 -0.11 -0.06 2.81 2.85 4.51 4.52 4.54 4.60 4.65 4.67
R: -0.42 -0.34 -0.30 -0.25 -0.21 -0.18 -0.11 -0.01 2.78 2.83 4.48 4.50 4.54 4.60 4.69 4.86
T: -0.40 -0.36 -0.28 -0.26 -0.22 -0.14 -0.13 -0.08 2.81 2.85 4.50 4.54 4.54 4.60 4.66 4.66
U: -0.39 -0.35 -0.30 -0.24 -0.21 -0.19 -0.11 -0.01 2.79 2.82 4.48 4.50 4.54 4.60 4.69 4.86
V: -0.34 -0.30 -0.28 -0.23 -0.21 -0.15 -0.15 -0.11 2.77 2.80 4.51 4.52 4.57 4.59 4.65 4.67
0.2 of the way from Γ to X: -0.44 -0.41 -0.35 -0.24 -0.19 -0.13 -0.11 -0.02 2.69 2.91 4.46 4.49 4.50 4.63 4.69 4.79
0.4 of the way from Γ to X: -0.42 -0.36 -0.34 -0.24 -0.21 -0.15 -0.12 -0.05 2.71 2.89 4.49 4.50 4.51 4.62 4.68 4.77
0.6 of the way from Γ to X: -0.40 -0.33 -0.31 -0.26 -0.22 -0.18 -0.14 -0.08 2.73 2.86 4.51 4.53 4.54 4.62 4.66 4.75
0.8 of the way from Γ to X: -0.38 -0.30 -0.28 -0.26 -0.23 -0.20 -0.16 -0.13 2.76 2.83 4.52 4.54 4.58 4.62 4.65 4.71
0.2 of the way from Y to Γ: -0.40 -0.37 -0.34 -0.27 -0.21 -0.15 -0.12 -0.01 2.73 2.92 4.46 4.47 4.50 4.60 4.66 4.84
0.4 of the way from Y to Γ: -0.41 -0.39 -0.37 -0.26 -0.20 -0.14 -0.11 -0.02 2.72 2.92 4.46 4.47 4.50 4.62 4.65 4.82
0.6 of the way from Y to Γ: -0.43 -0.41 -0.37 -0.25 -0.19 -0.13 -0.10 -0.02 2.71 2.92 4.46 4.47 4.50 4.63 4.66 4.81
0.8 of the way from Y to Γ: -0.45 -0.42 -0.36 -0.24 -0.19 -0.13 -0.10 -0.02 2.69 2.92 4.46 4.48 4.49 4.63 4.68 4.80
0.2 of the way from Γ to Z: -0.44 -0.41 -0.35 -0.24 -0.19 -0.13 -0.10 -0.02 2.70 2.91 4.46 4.49 4.49 4.63 4.68 4.79
0.4 of the way from Γ to Z: -0.42 -0.39 -0.34 -0.24 -0.20 -0.15 -0.10 -0.03 2.73 2.90 4.48 4.49 4.50 4.62 4.66 4.78
0.6 of the way from Γ to Z: -0.41 -0.36 -0.31 -0.26 -0.22 -0.18 -0.10 -0.05 2.76 2.88 4.50 4.50 4.51 4.62 4.64 4.75
0.8 of the way from Γ to Z: -0.39 -0.36 -0.28 -0.26 -0.23 -0.19 -0.10 -0.06 2.79 2.86 4.51 4.51 4.53 4.61 4.64 4.71
0.2 of the way from R to Γ: -0.41 -0.35 -0.31 -0.25 -0.21 -0.19 -0.11 -0.01 2.79 2.83 4.48 4.52 4.55 4.60 4.69 4.81
0.4 of the way from R to Γ: -0.41 -0.38 -0.32 -0.24 -0.20 -0.19 -0.12 -0.01 2.77 2.84 4.49 4.52 4.59 4.61 4.69 4.71
0.6 of the way from R to Γ: -0.42 -0.38 -0.34 -0.24 -0.20 -0.16 -0.11 -0.02 2.73 2.87 4.49 4.50 4.57 4.62 4.68 4.70
0.8 of the way from R to Γ: -0.44 -0.40 -0.35 -0.24 -0.19 -0.14 -0.11 -0.02 2.70 2.90 4.48 4.49 4.50 4.62 4.69 4.77
0.2 of the way from Γ to T: -0.44 -0.41 -0.35 -0.24 -0.19 -0.14 -0.10 -0.02 2.70 2.91 4.46 4.49 4.49 4.63 4.68 4.79
0.4 of the way from Γ to T: -0.42 -0.38 -0.34 -0.24 -0.19 -0.15 -0.10 -0.04 2.73 2.90 4.48 4.50 4.50 4.62 4.66 4.77
0.6 of the way from Γ to T: -0.41 -0.37 -0.31 -0.25 -0.20 -0.17 -0.10 -0.06 2.76 2.88 4.49 4.51 4.52 4.62 4.64 4.74
0.8 of the way from Γ to T: -0.40 -0.37 -0.29 -0.26 -0.21 -0.16 -0.11 -0.08 2.79 2.87 4.50 4.53 4.54 4.61 4.63 4.70
0.2 of the way from U to Γ: -0.39 -0.36 -0.32 -0.23 -0.21 -0.19 -0.11 -0.01 2.79 2.81 4.49 4.52 4.54 4.60 4.69 4.81
0.4 of the way from U to Γ: -0.40 -0.36 -0.34 -0.24 -0.21 -0.18 -0.12 -0.01 2.77 2.83 4.49 4.52 4.59 4.61 4.68 4.71
0.6 of the way from U to Γ: -0.43 -0.36 -0.36 -0.24 -0.21 -0.16 -0.11 -0.01 2.73 2.87 4.49 4.50 4.57 4.62 4.68 4.70
0.8 of the way from U to Γ: -0.44 -0.40 -0.35 -0.24 -0.19 -0.14 -0.11 -0.01 2.70 2.90 4.48 4.49 4.50 4.62 4.69 4.77
0.2 of the way from Γ to V: -0.44 -0.41 -0.36 -0.24 -0.19 -0.13 -0.11 -0.03 2.70 2.91 4.46 4.49 4.50 4.63 4.68 4.79
0.4 of the way from Γ to V: -0.40 -0.35 -0.34 -0.27 -0.21 -0.16 -0.11 -0.05 2.72 2.89 4.49 4.50 4.51 4.62 4.65 4.78
0.6 of the way from Γ to V: -0.38 -0.32 -0.29 -0.27 -0.22 -0.19 -0.12 -0.07 2.74 2.86 4.50 4.51 4.54 4.60 4.63 4.76
0.8 of the way from Γ to V: -0.36 -0.32 -0.27 -0.23 -0.22 -0.18 -0.13 -0.10 2.76 2.83 4.51 4.52 4.57 4.59 4.62 4.71
The density of states per eV and atom, smeared by 0.1 eV, against the energy in eV from the valence top. An orbital's share counts only what lies in the atoms' spheres. Energies with no states are left out. Columns: total, O p, Ti d, Ge s, Zr d, Ba d, Ba f, Pb s.
-8.0: 0.11 0.03 0.00 0.00 0.00 0.00 0.00 0.03
-7.8: 0.14 0.05 0.00 0.00 0.00 0.00 0.00 0.05
-7.6: 0.07 0.02 0.00 0.00 0.00 0.00 0.00 0.02
-7.2: 0.02 0.01 0.00 0.00 0.00 0.00 0.00 0.00
-7.0: 0.19 0.07 0.00 0.05 0.00 0.00 0.00 0.00
-6.8: 0.18 0.07 0.00 0.05 0.00 0.00 0.00 0.00
-6.6: 0.12 0.05 0.00 0.03 0.00 0.00 0.00 0.00
-6.4: 0.05 0.03 0.00 0.00 0.00 0.00 0.00 0.00
-6.2: 0.14 0.07 0.00 0.00 0.00 0.00 0.00 0.00
-6.0: 0.13 0.06 0.00 0.00 0.00 0.00 0.00 0.00
-5.8: 0.01 0.01 0.00 0.00 0.00 0.00 0.00 0.00
-5.6: 0.08 0.04 0.00 0.00 0.00 0.00 0.00 0.00
-5.4: 0.02 0.01 0.00 0.00 0.00 0.00 0.00 0.00
-5.2: 0.02 0.01 0.00 0.00 0.00 0.00 0.00 0.00
-5.0: 0.05 0.03 0.00 0.00 0.00 0.00 0.00 0.00
-4.8: 0.20 0.11 0.00 0.00 0.01 0.00 0.00 0.00
-4.6: 0.17 0.09 0.00 0.00 0.01 0.00 0.00 0.00
-4.4: 0.23 0.13 0.00 0.00 0.01 0.00 0.00 0.00
-4.2: 0.41 0.22 0.00 0.00 0.01 0.00 0.00 0.00
-4.0: 0.42 0.22 0.00 0.00 0.01 0.00 0.00 0.00
-3.8: 0.53 0.29 0.01 0.00 0.00 0.00 0.00 0.00
-3.6: 0.64 0.35 0.01 0.00 0.01 0.00 0.00 0.00
-3.4: 0.52 0.29 0.01 0.00 0.00 0.00 0.00 0.00
-3.2: 0.41 0.23 0.01 0.00 0.00 0.00 0.00 0.00
-3.0: 0.42 0.23 0.00 0.00 0.01 0.00 0.00 0.00
-2.8: 0.51 0.29 0.01 0.00 0.01 0.00 0.00 0.00
-2.6: 0.50 0.28 0.01 0.00 0.01 0.00 0.00 0.00
-2.4: 0.80 0.46 0.03 0.00 0.00 0.01 0.00 0.00
-2.2: 1.05 0.62 0.05 0.00 0.01 0.01 0.00 0.00
-2.0: 0.98 0.60 0.03 0.00 0.00 0.01 0.00 0.00
-1.8: 0.99 0.63 0.02 0.00 0.00 0.01 0.00 0.00
-1.6: 0.92 0.60 0.01 0.00 0.00 0.01 0.00 0.00
-1.4: 0.84 0.56 0.01 0.00 0.00 0.01 0.00 0.00
-1.2: 1.02 0.70 0.01 0.00 0.00 0.01 0.00 0.00
-1.0: 1.23 0.85 0.01 0.00 0.00 0.01 0.00 0.00
-0.8: 1.13 0.79 0.01 0.00 0.00 0.01 0.00 0.00
-0.6: 1.00 0.70 0.01 0.00 0.00 0.01 0.00 0.00
-0.4: 0.81 0.58 0.00 0.00 0.00 0.00 0.00 0.00
-0.2: 0.68 0.50 0.00 0.00 0.00 0.00 0.00 0.00
0.0: 0.23 0.17 0.00 0.00 0.00 0.00 0.00 0.00
0.2: 0.01 0.01 0.00 0.00 0.00 0.00 0.00 0.00
2.6: 0.04 0.02 0.00 0.00 0.00 0.00 0.00 0.02
2.8: 0.23 0.08 0.02 0.00 0.01 0.00 0.00 0.09
3.0: 0.06 0.02 0.01 0.00 0.00 0.00 0.00 0.02
4.4: 0.24 0.02 0.15 0.00 0.00 0.00 0.00 0.00
4.6: 0.55 0.06 0.35 0.00 0.01 0.01 0.00 0.00
4.8: 0.20 0.03 0.11 0.00 0.01 0.00 0.00 0.00
5.0: 0.22 0.03 0.03 0.00 0.07 0.00 0.00 0.00
5.2: 0.46 0.06 0.02 0.01 0.17 0.01 0.00 0.00
5.4: 0.52 0.08 0.03 0.02 0.18 0.01 0.00 0.00
5.6: 0.23 0.04 0.02 0.02 0.04 0.01 0.00 0.00
5.8: 0.15 0.03 0.01 0.01 0.01 0.02 0.00 0.00
6.0: 0.15 0.01 0.01 0.00 0.00 0.03 0.00 0.00
6.2: 0.25 0.02 0.03 0.00 0.01 0.04 0.00 0.00
6.4: 0.28 0.03 0.04 0.00 0.01 0.04 0.00 0.00
6.6: 0.39 0.04 0.04 0.01 0.01 0.06 0.00 0.00
6.8: 0.46 0.05 0.05 0.00 0.01 0.08 0.00 0.00
7.0: 0.54 0.06 0.05 0.01 0.01 0.09 0.00 0.00
7.2: 0.61 0.06 0.04 0.00 0.01 0.11 0.01 0.00
7.4: 0.60 0.06 0.03 0.00 0.01 0.12 0.01 0.00
7.6: 0.62 0.06 0.03 0.00 0.01 0.13 0.01 0.00
7.8: 0.65 0.06 0.02 0.00 0.01 0.14 0.01 0.00
8.0: 0.68 0.07 0.02 0.00 0.01 0.15 0.01 0.00
8.2: 0.69 0.07 0.01 0.00 0.01 0.16 0.01 0.00
8.4: 0.75 0.07 0.01 0.00 0.02 0.18 0.01 0.00
8.6: 0.77 0.07 0.01 0.00 0.02 0.19 0.01 0.00
8.8: 0.77 0.08 0.01 0.00 0.02 0.19 0.02 0.00
9.0: 0.80 0.08 0.01 0.00 0.04 0.20 0.02 0.00
9.2: 0.74 0.08 0.01 0.00 0.04 0.19 0.02 0.00
9.4: 0.79 0.09 0.00 0.00 0.04 0.20 0.03 0.00
9.6: 0.64 0.07 0.00 0.00 0.03 0.16 0.03 0.00
9.8: 0.52 0.06 0.00 0.00 0.02 0.12 0.04 0.00
10.0: 0.41 0.05 0.00 0.00 0.01 0.08 0.04 0.00
10.2: 0.35 0.04 0.00 0.00 0.01 0.04 0.06 0.00
10.4: 0.50 0.05 0.00 0.00 0.01 0.05 0.13 0.00
10.6: 0.69 0.06 0.00 0.00 0.01 0.04 0.24 0.00
10.8: 0.74 0.06 0.00 0.00 0.01 0.03 0.30 0.00
11.0: 0.67 0.04 0.00 0.00 0.01 0.03 0.31 0.00
11.2: 0.70 0.04 0.00 0.00 0.01 0.03 0.38 0.00
11.4: 0.88 0.03 0.00 0.00 0.01 0.03 0.55 0.00

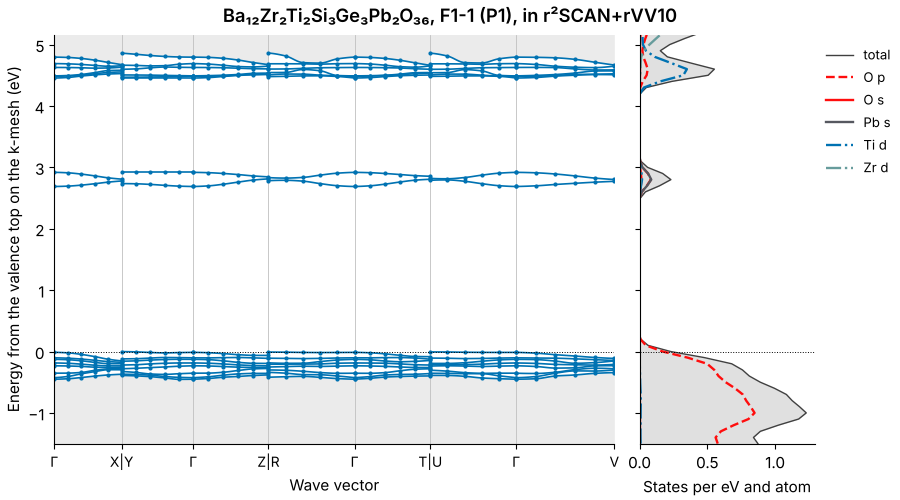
Bands and density of states of F1-1, in its cell of 60 atoms. The gap is 2.69 eV and indirect. The valence top lies at k = (-0.33, -0.33, 0.33) in the calculated cell's axes with most weight on O p, and the conduction bottom at Γ with most on Pb s. Dots are calculated levels and lines join them in order of energy; only 16 bands round the valence top were kept, and any others lie in the grey areas.

F1-9, an ordering of polymorph F1, has 60 atoms in the cell that was calculated.
Its relaxation, from the learned potential's structure, with the volume in Å³/atom, the pressure in GPa, the largest force in eV/Å and the energy in meV/atom above the last step's:
14.254 +1.74 0.461 +1.69
14.339 -0.03 0.099 +0.16
14.389 -0.17 0.069 +0.09
14.363 -0.01 0.015 0.00
Relaxed:
P1; a 10.071, b 10.147, c 10.256, α 60.6, β 81.1, γ 70.8
Ba 0.127 0.611 0.980
Ba 0.382 0.876 0.995
Ba 0.619 0.769 0.680
Ba 0.877 0.006 0.674
Ba 0.129 0.946 0.351
Ba 0.377 0.194 0.340
Ba 0.596 0.158 0.988
Ba 0.854 0.411 0.985
Ba 0.128 0.307 0.692
Ba 0.372 0.549 0.686
Ba 0.633 0.467 0.335
Ba 0.858 0.707 0.321
Zr 0.995 0.997 0.007
Zr 0.255 0.582 0.333
Ti 0.495 0.833 0.334
Ti 0.498 0.181 0.658
Si 0.495 0.482 0.057
Si 0.000 0.684 0.609
Si 0.212 0.215 0.047
Ge 0.732 0.805 0.978
Ge 0.243 0.960 0.683
Ge 0.760 0.362 0.681
Pb 0.002 0.323 0.351
Pb 0.742 0.078 0.333
O 0.834 0.711 0.878
O 0.613 0.967 0.829
O 0.580 0.611 0.976
O 0.854 0.893 0.998
O 0.883 0.528 0.182
O 0.626 0.781 0.138
O 0.382 0.893 0.458
O 0.127 0.081 0.526
O 0.085 0.740 0.685
O 0.360 0.072 0.654
O 0.339 0.764 0.775
O 0.124 0.972 0.832
O 0.875 0.056 0.161
O 0.613 0.315 0.168
O 0.617 0.967 0.289
O 0.871 0.189 0.371
O 0.882 0.846 0.495
O 0.617 0.093 0.510
O 0.401 0.225 0.794
O 0.177 0.384 0.899
O 0.130 0.111 0.021
O 0.410 0.431 0.978
O 0.364 0.085 0.121
O 0.135 0.253 0.186
O 0.872 0.399 0.522
O 0.612 0.653 0.461
O 0.653 0.268 0.649
O 0.922 0.550 0.698
O 0.882 0.207 0.829
O 0.653 0.459 0.775
O 0.379 0.539 0.168
O 0.114 0.779 0.166
O 0.148 0.426 0.362
O 0.368 0.733 0.306
O 0.400 0.381 0.492
O 0.122 0.627 0.499
Ba has 8 to 12 O at 2.63–3.25 Å (uncounted ones from 3.19); Zr has 6 O at 2.05–2.14 Å; Ti has 4 or 6 O at 1.73–2.15 Å, not counting any longer bonds; Si has 4 O at 1.60–1.69 Å; Ge has 4 O at 1.72–1.82 Å; Pb has 6 O at 2.06–2.32 Å.
By those neighbours, the Ba polyhedra share corners, edges and faces with one another and form a three-dimensional network; the Zr polyhedra share corners with one another and form isolated groups; no two Ti share an anion; no two Si share an anion; no two Ge share an anion; the Pb polyhedra share corners with one another and form isolated groups. All the bonds between cations and anions together form a three-dimensional network.

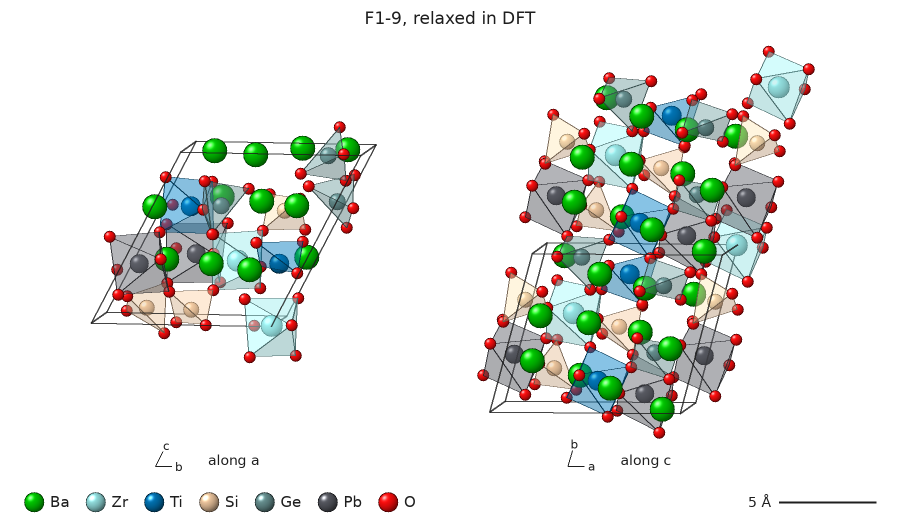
F1-9, relaxed in DFT, seen along a (left) and along c (right), with its conventional cell outlined. Polyhedra are drawn round Zr, Ti, Si, Ge and Pb, and the bonds of Ba are left out.

Volume 14.36 Å³/atom. Energy +6.2 meV/atom above DFT's lowest, where the learned potential had +5.9 above its own lowest of these.
On the final k-mesh, 3×3×3, the largest force is 0.019 eV/Å.
The gap is 2.24 eV, and the smallest direct one 2.26 eV.
The valence top lies at k = (-0.333, -0.333, 0.333) in the calculated cell's axes, and is 96% O p. Its inverse masses along x, y and z are 0.12, 0.32 and 0.16 per electron mass.
The conduction bottom lies at k = (0.000, 0.000, 0.000) in the calculated cell's axes, and is 40% O p, 37% Pb s and 8% O s. Its inverse masses along x, y and z are 0.63, 0.63 and 0.83 per electron mass.
The relaxation and the bands in r²SCAN+rVV10 took 12766 s on 16 CPU cores (Intel(R) Xeon(R) Processor).
In our DFT code, on that code's own k-mesh, r²SCAN without rVV10 gives a gap of 2.25 eV and the hybrid with 24.6% exact exchange 4.25 eV. That share is 1/ε∞, with ε∞ = 4.07 from r²SCAN's linear response for F1-1, since this one's own ε∞ wasn't calculated. Adding the shift gives 4.23 eV.
The density of states per eV and atom, smeared by 0.1 eV, against the energy in eV from the valence top. An orbital's share counts only what lies in the atoms' spheres. Energies with no states are left out. Columns: total, O p, Ti d, Ge s, Zr d, Ba d.
-8.0: 0.01 0.00 0.00 0.00 0.00 0.00
-7.6: 0.09 0.03 0.00 0.01 0.00 0.00
-7.4: 0.07 0.02 0.00 0.00 0.00 0.00
-7.2: 0.02 0.01 0.00 0.01 0.00 0.00
-7.0: 0.17 0.06 0.00 0.04 0.00 0.00
-6.8: 0.17 0.07 0.00 0.04 0.00 0.00
-6.6: 0.15 0.06 0.00 0.02 0.00 0.00
-6.4: 0.11 0.05 0.00 0.00 0.00 0.00
-6.2: 0.05 0.02 0.00 0.00 0.00 0.00
-6.0: 0.08 0.04 0.00 0.00 0.00 0.00
-5.8: 0.14 0.06 0.00 0.00 0.00 0.00
-5.6: 0.07 0.03 0.00 0.00 0.00 0.00
-5.4: 0.06 0.03 0.00 0.00 0.00 0.00
-5.0: 0.05 0.03 0.00 0.00 0.00 0.00
-4.8: 0.20 0.11 0.00 0.00 0.00 0.00
-4.6: 0.25 0.14 0.00 0.00 0.01 0.00
-4.4: 0.32 0.18 0.00 0.00 0.01 0.00
-4.2: 0.38 0.20 0.00 0.00 0.01 0.00
-4.0: 0.40 0.22 0.01 0.00 0.00 0.00
-3.8: 0.51 0.28 0.01 0.00 0.00 0.00
-3.6: 0.60 0.33 0.01 0.00 0.01 0.00
-3.4: 0.52 0.29 0.01 0.00 0.01 0.00
-3.2: 0.41 0.23 0.01 0.00 0.01 0.00
-3.0: 0.46 0.25 0.01 0.00 0.01 0.00
-2.8: 0.57 0.32 0.02 0.00 0.01 0.00
-2.6: 0.67 0.38 0.02 0.00 0.01 0.00
-2.4: 0.84 0.49 0.03 0.00 0.01 0.01
-2.2: 0.91 0.55 0.02 0.00 0.01 0.01
-2.0: 0.90 0.56 0.02 0.00 0.00 0.01
-1.8: 0.88 0.56 0.01 0.00 0.00 0.01
-1.6: 0.90 0.59 0.01 0.00 0.00 0.01
-1.4: 0.98 0.65 0.01 0.00 0.00 0.01
-1.2: 1.10 0.75 0.01 0.00 0.00 0.01
-1.0: 1.11 0.77 0.01 0.00 0.00 0.01
-0.8: 1.04 0.73 0.01 0.00 0.00 0.01
-0.6: 0.95 0.68 0.00 0.00 0.00 0.01
-0.4: 0.91 0.66 0.00 0.00 0.00 0.00
-0.2: 0.60 0.44 0.00 0.00 0.00 0.00
0.0: 0.17 0.13 0.00 0.00 0.00 0.00
0.2: 0.01 0.01 0.00 0.00 0.00 0.00
2.2: 0.05 0.02 0.00 0.00 0.00 0.00
2.4: 0.11 0.04 0.00 0.00 0.00 0.00
2.6: 0.01 0.00 0.00 0.00 0.00 0.00
3.2: 0.02 0.01 0.00 0.00 0.00 0.00
3.4: 0.13 0.05 0.02 0.00 0.00 0.00
3.6: 0.10 0.01 0.06 0.00 0.00 0.00
3.8: 0.07 0.01 0.05 0.00 0.00 0.00
4.0: 0.06 0.01 0.04 0.00 0.00 0.00
4.2: 0.26 0.03 0.16 0.00 0.01 0.00
4.4: 0.23 0.03 0.13 0.00 0.02 0.00
4.6: 0.26 0.03 0.15 0.00 0.01 0.00
4.8: 0.17 0.02 0.04 0.00 0.05 0.00
5.0: 0.36 0.05 0.06 0.01 0.11 0.01
5.2: 0.30 0.04 0.04 0.01 0.09 0.01
5.4: 0.20 0.03 0.03 0.01 0.04 0.01
5.6: 0.31 0.04 0.02 0.01 0.09 0.02
5.8: 0.29 0.04 0.02 0.01 0.05 0.03
6.0: 0.20 0.02 0.01 0.01 0.01 0.03
6.2: 0.28 0.03 0.03 0.00 0.01 0.05
6.4: 0.36 0.04 0.05 0.01 0.01 0.05
6.6: 0.40 0.04 0.04 0.01 0.01 0.06
6.8: 0.48 0.05 0.04 0.01 0.01 0.08
7.0: 0.52 0.06 0.04 0.01 0.01 0.09
7.2: 0.56 0.06 0.03 0.00 0.01 0.11
7.4: 0.60 0.06 0.02 0.00 0.01 0.12
7.6: 0.63 0.06 0.02 0.00 0.01 0.13
7.8: 0.65 0.06 0.02 0.00 0.01 0.14
8.0: 0.63 0.06 0.01 0.00 0.01 0.14
8.2: 0.60 0.06 0.01 0.00 0.01 0.14
8.4: 0.58 0.06 0.01 0.00 0.01 0.14
8.6: 0.52 0.05 0.01 0.00 0.01 0.13

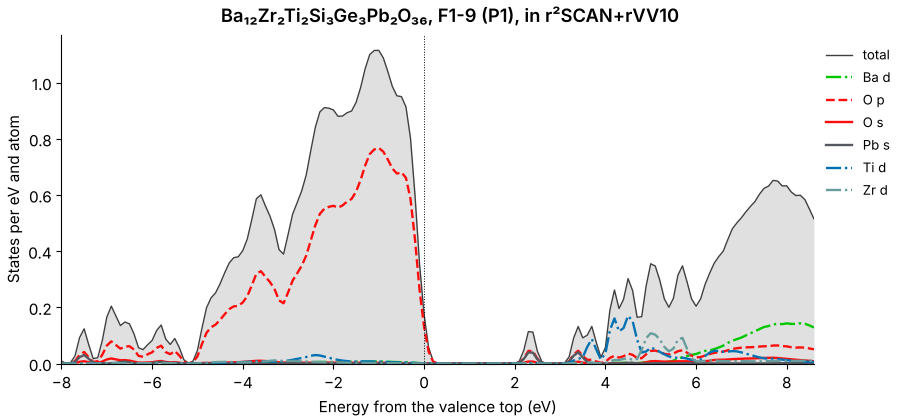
Density of states of F1-9, smeared by 0.1 eV. The gap on the k-mesh is 2.24 eV. The valence top has most weight on O p, and the conduction bottom on O p. No bands along a path were calculated for this cell of 60 atoms.

F1-SQS, a special quasirandom structure of polymorph F1, has 60 atoms in the cell that was calculated.
Its relaxation, from the learned potential's structure, with the volume in Å³/atom, the pressure in GPa, the largest force in eV/Å and the energy in meV/atom above the last step's:
14.147 +1.69 0.518 +2.19
14.431 +0.37 0.496 +3.34
14.197 +0.08 0.160 +0.26
14.183 -0.10 0.120 +0.09
14.162 -0.02 0.104 +0.01
14.170 -0.05 0.016 0.00
Relaxed:
P1; a 10.049, b 10.080, c 10.225, α 60.5, β 81.2, γ 70.5
Ba 0.871 0.393 0.006
Ba 0.606 0.125 0.022
Ba 0.367 0.533 0.684
Ba 0.124 0.294 0.652
Ba 0.854 0.709 0.312
Ba 0.632 0.455 0.314
Ba 0.404 0.855 0.011
Ba 0.141 0.599 0.012
Ba 0.876 0.056 0.648
Ba 0.620 0.816 0.661
Ba 0.393 0.208 0.316
Ba 0.154 0.981 0.312
Zr 0.744 0.408 0.671
Zr 0.008 0.000 0.990
Ti 0.007 0.338 0.327
Ti 0.256 0.936 0.670
Si 0.253 0.224 0.954
Si 0.494 0.794 0.400
Si 0.752 0.820 0.952
Ge 0.500 0.531 0.952
Ge 0.501 0.179 0.663
Ge 0.800 0.082 0.315
Pb 0.993 0.679 0.661
Pb 0.253 0.582 0.338
O 0.160 0.414 0.865
O 0.375 0.196 0.828
O 0.406 0.397 0.004
O 0.137 0.130 0.978
O 0.120 0.291 0.194
O 0.344 0.116 0.108
O 0.613 0.623 0.503
O 0.870 0.363 0.512
O 0.877 0.545 0.670
O 0.611 0.284 0.689
O 0.622 0.477 0.823
O 0.873 0.215 0.840
O 0.128 0.794 0.153
O 0.380 0.532 0.184
O 0.402 0.749 0.316
O 0.113 0.450 0.355
O 0.137 0.651 0.493
O 0.373 0.367 0.532
O 0.628 0.968 0.826
O 0.841 0.716 0.863
O 0.873 0.889 0.973
O 0.610 0.588 0.015
O 0.667 0.776 0.108
O 0.885 0.510 0.194
O 0.140 0.103 0.515
O 0.381 0.854 0.513
O 0.376 0.039 0.671
O 0.113 0.783 0.696
O 0.132 0.965 0.820
O 0.374 0.719 0.828
O 0.652 0.229 0.212
O 0.896 0.030 0.175
O 0.893 0.187 0.346
O 0.582 0.921 0.316
O 0.607 0.134 0.525
O 0.839 0.894 0.482
Ba has 10 to 12 O at 2.65–3.20 Å (uncounted ones from 3.22); Zr has 6 O at 2.03–2.23 Å; Ti has 5 O at 1.77–2.23 Å (uncounted ones from 2.30); Si has 4 O at 1.61–1.70 Å; Ge has 4 or 5 O at 1.73–2.07 Å (uncounted ones from 2.15); Pb has 4 or 5 O at 2.00–2.27 Å.
By those neighbours, the Ba polyhedra share corners, edges and faces with one another and form a three-dimensional network; the Zr polyhedra share corners with one another and form isolated groups; no two Ti share an anion; no two Si share an anion; no two Ge share an anion; the Pb polyhedra share corners with one another and form isolated groups. All the bonds between cations and anions together form a three-dimensional network.

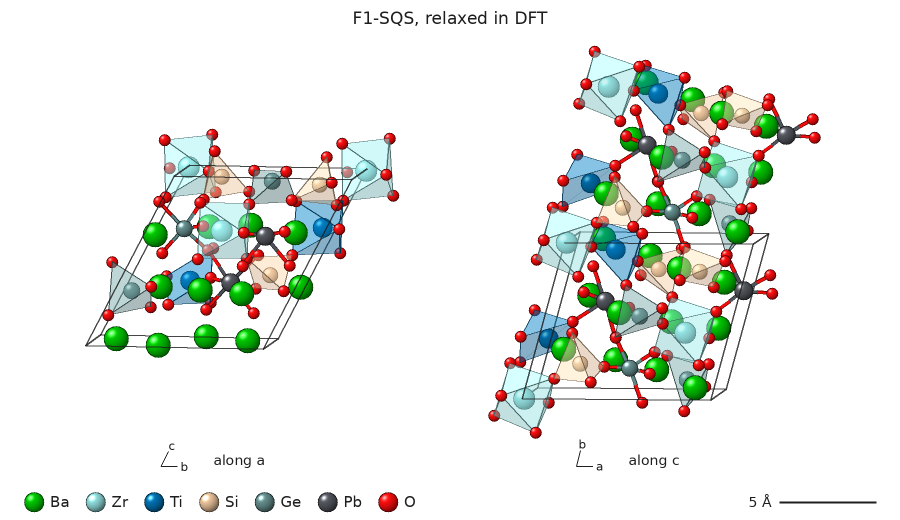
F1-SQS, relaxed in DFT, seen along a (left) and along c (right), with its conventional cell outlined. Polyhedra are drawn round Zr, Ti, Si and Ge where four to nine neighbours enclose it, and the bonds of Ba are left out.

Volume 14.17 Å³/atom. Energy +30.5 meV/atom above DFT's lowest, where the learned potential had +33.2 above its own lowest of these.
On the final k-mesh, 3×3×3, the largest force is 0.031 eV/Å.
The gap is 1.54 eV, and direct.
The valence top lies at k = (0.000, 0.000, 0.000) in the calculated cell's axes, and is 96% O p. Its inverse masses along x, y and z are 0.20, 0.47 and 0.37 per electron mass.
The conduction bottom lies at k = (0.000, 0.000, 0.000) in the calculated cell's axes, and is 44% O p, 32% Pb s, 8% O s and 3% Pb d. Its inverse masses along x, y and z are 1.24, 1.12 and 0.42 per electron mass.
The relaxation and the bands in r²SCAN+rVV10 took 8904 s on 16 CPU cores (AMD EPYC).
In our DFT code, on that code's own k-mesh, r²SCAN without rVV10 gives a gap of 1.56 eV and the hybrid with 24.6% exact exchange 3.52 eV. That share is 1/ε∞, with ε∞ = 4.07 from r²SCAN's linear response for F1-1. Adding the shift gives 3.51 eV.
The density of states per eV and atom, smeared by 0.1 eV, against the energy in eV from the valence top. An orbital's share counts only what lies in the atoms' spheres. Energies with no states are left out. Columns: total, O p, Ti d, Zr d, Ba d.
-8.0: 0.08 0.03 0.00 0.00 0.00
-7.8: 0.01 0.00 0.00 0.00 0.00
-7.6: 0.02 0.01 0.00 0.00 0.00
-7.4: 0.13 0.04 0.00 0.00 0.00
-7.2: 0.06 0.02 0.00 0.00 0.00
-7.0: 0.13 0.05 0.00 0.00 0.00
-6.8: 0.16 0.07 0.00 0.00 0.00
-6.6: 0.11 0.05 0.00 0.00 0.00
-6.4: 0.18 0.09 0.00 0.00 0.00
-6.2: 0.09 0.04 0.00 0.00 0.00
-6.0: 0.04 0.02 0.00 0.00 0.00
-5.8: 0.07 0.03 0.00 0.00 0.00
-5.6: 0.01 0.00 0.00 0.00 0.00
-5.4: 0.02 0.01 0.00 0.00 0.00
-5.2: 0.12 0.07 0.00 0.00 0.00
-5.0: 0.24 0.13 0.00 0.00 0.00
-4.8: 0.43 0.24 0.00 0.01 0.00
-4.6: 0.39 0.22 0.01 0.01 0.00
-4.4: 0.35 0.19 0.01 0.00 0.00
-4.2: 0.32 0.17 0.00 0.00 0.00
-4.0: 0.41 0.23 0.00 0.01 0.00
-3.8: 0.45 0.24 0.01 0.01 0.00
-3.6: 0.40 0.22 0.01 0.01 0.00
-3.4: 0.48 0.27 0.01 0.01 0.00
-3.2: 0.62 0.35 0.02 0.01 0.00
-3.0: 0.67 0.38 0.02 0.01 0.00
-2.8: 0.74 0.43 0.02 0.01 0.00
-2.6: 0.75 0.44 0.02 0.01 0.01
-2.4: 0.90 0.54 0.02 0.01 0.01
-2.2: 0.91 0.57 0.01 0.00 0.01
-2.0: 0.92 0.59 0.01 0.00 0.01
-1.8: 1.03 0.68 0.01 0.00 0.01
-1.6: 0.99 0.67 0.01 0.00 0.01
-1.4: 0.98 0.67 0.01 0.00 0.01
-1.2: 0.93 0.64 0.01 0.00 0.01
-1.0: 0.94 0.66 0.01 0.00 0.01
-0.8: 0.96 0.68 0.01 0.00 0.01
-0.6: 0.80 0.58 0.00 0.00 0.00
-0.4: 0.49 0.36 0.00 0.00 0.00
-0.2: 0.27 0.20 0.00 0.00 0.00
0.0: 0.13 0.10 0.00 0.00 0.00
0.2: 0.01 0.00 0.00 0.00 0.00
1.6: 0.06 0.03 0.00 0.00 0.00
1.8: 0.09 0.04 0.00 0.00 0.00
2.8: 0.05 0.02 0.00 0.00 0.00
3.0: 0.11 0.04 0.00 0.00 0.00
3.2: 0.01 0.00 0.00 0.00 0.00
3.4: 0.12 0.01 0.08 0.00 0.00
3.6: 0.21 0.02 0.13 0.01 0.00
3.8: 0.15 0.02 0.10 0.00 0.00
4.0: 0.03 0.00 0.02 0.00 0.00
4.2: 0.09 0.01 0.05 0.00 0.00
4.4: 0.27 0.03 0.13 0.02 0.00
4.6: 0.35 0.05 0.11 0.05 0.01
4.8: 0.29 0.04 0.05 0.08 0.01
5.0: 0.29 0.04 0.03 0.09 0.01
5.2: 0.19 0.03 0.02 0.06 0.01
5.4: 0.26 0.03 0.03 0.06 0.02
5.6: 0.39 0.04 0.06 0.07 0.03
5.8: 0.32 0.04 0.04 0.03 0.04
6.0: 0.34 0.04 0.03 0.01 0.05
6.2: 0.38 0.04 0.03 0.01 0.06
6.4: 0.38 0.04 0.03 0.01 0.06
6.6: 0.43 0.05 0.03 0.01 0.08
6.8: 0.46 0.05 0.02 0.01 0.09
7.0: 0.51 0.05 0.02 0.01 0.10
7.2: 0.59 0.06 0.03 0.01 0.12
7.4: 0.59 0.06 0.03 0.01 0.12
7.6: 0.59 0.06 0.02 0.01 0.13
7.8: 0.60 0.06 0.02 0.01 0.13
8.0: 0.62 0.06 0.01 0.01 0.15
8.2: 0.63 0.06 0.01 0.01 0.16
8.4: 0.58 0.06 0.01 0.01 0.15

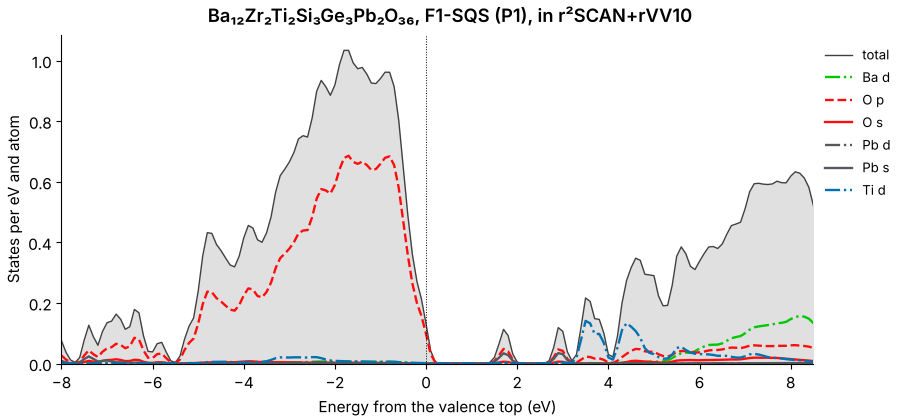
Density of states of F1-SQS, smeared by 0.1 eV. The gap on the k-mesh is 1.54 eV. The valence top has most weight on O p, and the conduction bottom on O p. No bands along a path were calculated for this cell of 60 atoms.

F3-1, one ordering of polymorph F3, has 60 atoms in the cell that was calculated.
Its relaxation, from the learned potential's structure, with the volume in Å³/atom, the pressure in GPa, the largest force in eV/Å and the energy in meV/atom above the last step's:
14.574 +1.47 0.438 +1.27
14.664 +0.04 0.074 +0.05
14.708 -0.18 0.049 +0.05
14.684 -0.05 0.014 0.00
Relaxed:
P1; a 10.153, b 10.357, c 10.367, α 67.5, β 61.1, γ 78.1
Ba 0.340 0.621 0.484
Ba 0.974 0.877 0.383
Ba 0.983 0.616 0.132
Ba 0.634 0.897 0.062
Ba 0.643 0.611 0.788
Ba 0.304 0.888 0.706
Ba 0.318 0.132 0.948
Ba 0.995 0.393 0.870
Ba 0.981 0.146 0.602
Ba 0.626 0.333 0.587
Ba 0.622 0.095 0.352
Ba 0.350 0.327 0.206
Zr 0.311 0.740 0.099
Zr 0.979 0.006 0.004
Ti 0.996 0.519 0.496
Ti 0.987 0.237 0.235
Si 0.613 0.961 0.724
Si 0.286 0.982 0.314
Si 0.699 0.269 0.915
Ge 0.690 0.734 0.390
Ge 0.262 0.256 0.607
Ge 0.289 0.523 0.868
Pb 0.956 0.781 0.749
Pb 0.656 0.490 0.175
O 0.983 0.609 0.619
O 0.312 0.868 0.221
O 0.155 0.626 0.801
O 0.157 0.887 0.038
O 0.119 0.635 0.303
O 0.492 0.854 0.896
O 0.662 0.630 0.304
O 0.978 0.880 0.898
O 0.921 0.405 0.424
O 0.700 0.871 0.607
O 0.787 0.633 0.966
O 0.200 0.893 0.499
O 0.306 0.618 0.975
O 0.505 0.083 0.666
O 0.450 0.603 0.172
O 0.520 0.814 0.474
O 0.801 0.634 0.485
O 0.818 0.870 0.227
O 0.996 0.132 0.114
O 0.463 0.533 0.709
O 0.168 0.105 0.270
O 0.143 0.382 0.528
O 0.123 0.142 0.792
O 0.526 0.350 0.378
O 0.724 0.016 0.763
O 0.054 0.353 0.313
O 0.790 0.127 0.977
O 0.874 0.387 0.166
O 0.851 0.145 0.417
O 0.201 0.368 0.009
O 0.317 0.146 0.497
O 0.657 0.360 0.032
O 0.314 0.348 0.683
O 0.547 0.244 0.916
O 0.446 0.049 0.241
O 0.818 0.360 0.738
Ba has 8 to 11 O at 2.60–3.29 Å (uncounted ones from 3.18); Zr has 6 O at 1.99–2.19 Å; Ti has 5 O at 1.74–2.14 Å, not counting any longer bonds; Si has 4 O at 1.60–1.69 Å; Ge has 4 O at 1.72–1.84 Å; Pb has 5 or 6 O at 2.01–2.62 Å; O–O contacts of 1.45 Å.
By those neighbours, the Ba polyhedra share corners, edges and faces with one another and form a three-dimensional network; the Zr polyhedra share corners with one another and form isolated groups; no two Ti share an anion; no two Si share an anion; no two Ge share an anion; the Pb polyhedra share corners with one another and form isolated groups. All the bonds between cations and anions together form a three-dimensional network.

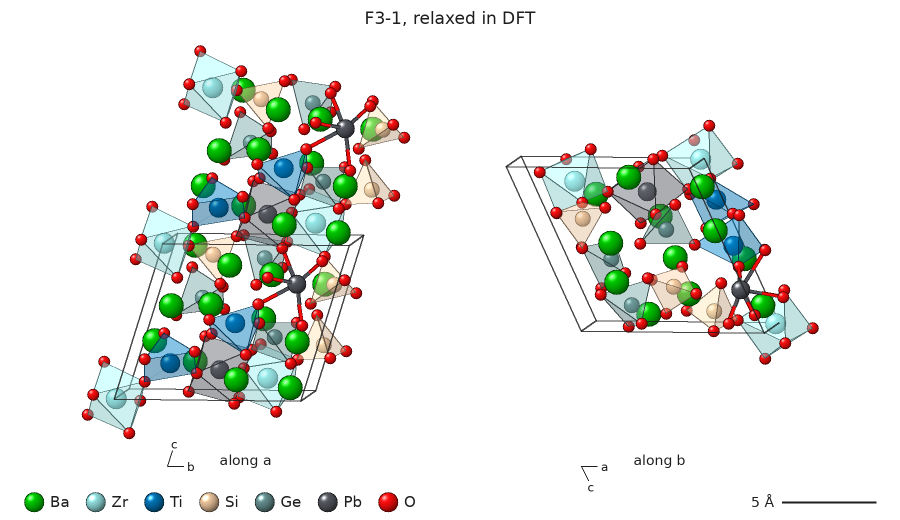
F3-1, relaxed in DFT, seen along a (left) and along b (right), with its conventional cell outlined. Polyhedra are drawn round Zr, Ti, Si, Ge and Pb where four to nine neighbours enclose it, and the bonds of Ba are left out.

Volume 14.68 Å³/atom. Energy +16.9 meV/atom above DFT's lowest, where the learned potential had +17.6 above its own lowest of these.
On the final k-mesh, 3×3×3, the largest force is 0.013 eV/Å.
The gap is 2.82 eV, and the smallest direct one 2.83 eV.
The valence top lies at k = (0.000, -0.333, 0.333) in the calculated cell's axes, and is 72% O p and 17% Pb s. Its inverse masses along x, y and z are 0.21, 0.37 and 0.16 per electron mass.
The conduction bottom lies at k = (0.000, 0.000, 0.000) in the calculated cell's axes, and is 39% O p, 32% Pb s, 7% Ti d, 6% O s and 6% Pb p. Its inverse masses along x, y and z are 0.07, 0.09 and -0.06 per electron mass.
The relaxation and the bands in r²SCAN+rVV10 took 14750 s on 16 CPU cores (Intel(R) Xeon(R) Processor).
In our DFT code, on that code's own k-mesh, r²SCAN without rVV10 gives a gap of 2.82 eV and the hybrid with 24.6% exact exchange 4.62 eV. That share is 1/ε∞, with ε∞ = 4.07 from r²SCAN's linear response for F1-1, since this one's own ε∞ wasn't calculated. Adding the shift gives 4.62 eV.
The density of states per eV and atom, smeared by 0.1 eV, against the energy in eV from the valence top. An orbital's share counts only what lies in the atoms' spheres. Energies with no states are left out. Columns: total, O p, Ti d, Zr d, Ba d.
-8.0: 0.13 0.04 0.00 0.00 0.00
-7.8: 0.03 0.01 0.00 0.00 0.00
-7.6: 0.03 0.01 0.00 0.00 0.00
-7.4: 0.14 0.05 0.00 0.00 0.00
-7.2: 0.13 0.05 0.00 0.00 0.00
-7.0: 0.11 0.04 0.00 0.00 0.00
-6.8: 0.12 0.05 0.00 0.00 0.00
-6.6: 0.11 0.04 0.00 0.00 0.00
-6.4: 0.06 0.02 0.00 0.00 0.00
-6.2: 0.15 0.07 0.00 0.00 0.00
-6.0: 0.26 0.13 0.00 0.00 0.00
-5.8: 0.18 0.10 0.00 0.00 0.00
-5.6: 0.04 0.03 0.00 0.00 0.00
-5.4: 0.01 0.00 0.00 0.00 0.00
-5.2: 0.12 0.07 0.00 0.00 0.00
-5.0: 0.15 0.09 0.00 0.00 0.00
-4.8: 0.31 0.17 0.01 0.01 0.00
-4.6: 0.29 0.16 0.01 0.00 0.00
-4.4: 0.41 0.23 0.01 0.00 0.00
-4.2: 0.47 0.26 0.01 0.00 0.00
-4.0: 0.56 0.30 0.01 0.01 0.00
-3.8: 0.64 0.35 0.01 0.01 0.00
-3.6: 0.59 0.33 0.01 0.01 0.00
-3.4: 0.44 0.24 0.01 0.01 0.00
-3.2: 0.50 0.28 0.01 0.01 0.00
-3.0: 0.61 0.34 0.02 0.01 0.00
-2.8: 0.60 0.35 0.02 0.01 0.00
-2.6: 0.67 0.40 0.02 0.01 0.00
-2.4: 0.78 0.47 0.02 0.00 0.01
-2.2: 0.90 0.56 0.01 0.00 0.01
-2.0: 0.96 0.61 0.01 0.00 0.01
-1.8: 1.01 0.66 0.01 0.00 0.01
-1.6: 1.02 0.68 0.01 0.00 0.01
-1.4: 1.20 0.82 0.01 0.00 0.01
-1.2: 1.11 0.77 0.01 0.00 0.01
-1.0: 0.87 0.61 0.00 0.00 0.00
-0.8: 0.84 0.60 0.00 0.00 0.00
-0.6: 0.66 0.48 0.00 0.00 0.00
-0.4: 0.36 0.26 0.00 0.00 0.00
-0.2: 0.28 0.20 0.00 0.00 0.00
0.0: 0.14 0.09 0.00 0.00 0.00
0.2: 0.01 0.01 0.00 0.00 0.00
2.6: 0.01 0.00 0.00 0.00 0.00
2.8: 0.13 0.04 0.01 0.00 0.00
3.0: 0.03 0.01 0.00 0.00 0.00
3.2: 0.02 0.00 0.01 0.00 0.00
3.4: 0.14 0.02 0.09 0.00 0.00
3.6: 0.21 0.03 0.12 0.01 0.00
3.8: 0.18 0.02 0.11 0.01 0.00
4.0: 0.15 0.02 0.09 0.01 0.00
4.2: 0.23 0.03 0.12 0.01 0.00
4.4: 0.13 0.02 0.04 0.02 0.00
4.6: 0.32 0.04 0.04 0.08 0.01
4.8: 0.39 0.05 0.06 0.10 0.01
5.0: 0.24 0.03 0.04 0.06 0.01
5.2: 0.25 0.03 0.02 0.03 0.02
5.4: 0.40 0.05 0.03 0.06 0.03
5.6: 0.45 0.07 0.03 0.06 0.05
5.8: 0.43 0.07 0.03 0.03 0.05
6.0: 0.41 0.06 0.03 0.02 0.06
6.2: 0.45 0.05 0.06 0.01 0.06
6.4: 0.46 0.05 0.06 0.01 0.07
6.6: 0.48 0.05 0.04 0.01 0.08
6.8: 0.54 0.06 0.03 0.01 0.10
7.0: 0.55 0.06 0.02 0.01 0.11
7.2: 0.62 0.06 0.02 0.01 0.13
7.4: 0.61 0.06 0.01 0.01 0.13
7.6: 0.62 0.06 0.01 0.01 0.14
7.8: 0.59 0.06 0.01 0.01 0.14
8.0: 0.57 0.06 0.01 0.01 0.14
8.2: 0.51 0.05 0.01 0.01 0.13

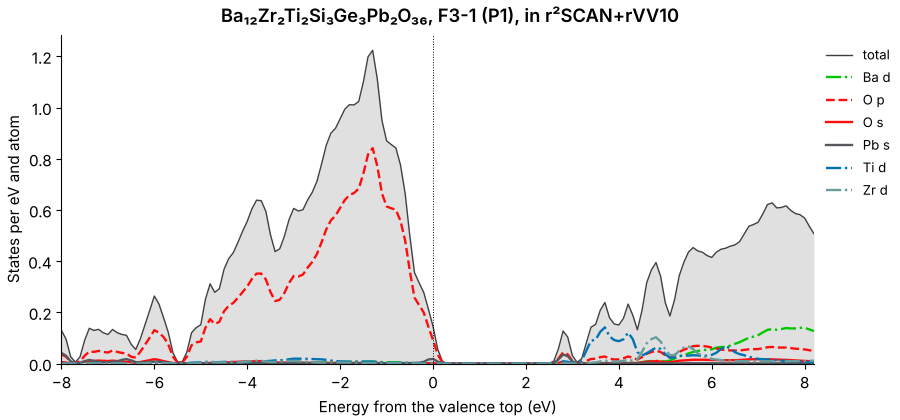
Density of states of F3-1, smeared by 0.1 eV. The gap on the k-mesh is 2.82 eV. The valence top has most weight on O p, and the conduction bottom on O p. No bands along a path were calculated for this cell of 60 atoms.
